# Thermoelectric transport: Sr2HSN, polymorph S1

The bands are VASP's, in r²SCAN, with a Hubbard U where the polymorph has one.

The nominal charges in Sr2HSN are Sr +2, H +1, S -2 and N -3.

## Thermoelectric transport in Sr2HSN (S1)

The values are those of state S1, which stands for the polymorph. The bands, and any rates of scattering, are those of the calculation of the carriers.

### From the bands alone

The Seebeck coefficient S is the mean entropy that a carrier takes with it, over its charge. It depends on how the time between collisions changes with energy, and not on its size, so with few carriers, all of one kind, the bands nearly settle it. Rigid bands are filled to each doping. Two simple models show how much it hangs on the scattering: one time for all carriers, and a rate in proportion to the density of states, as sound waves give. σ/τ is the conductivity for each second of that one time. A mean S is tr(σS)/tr σ, in which each direction counts by its conductivity, so off-diagonal terms can put it outside the three entries shown. The second model's rate can turn the sign of S, which is that model's doing and no prediction. Where heat excites about as many carriers as the doping gives, electrons and holes cancel in S, which then hangs on the gap and on the ratio of their times.

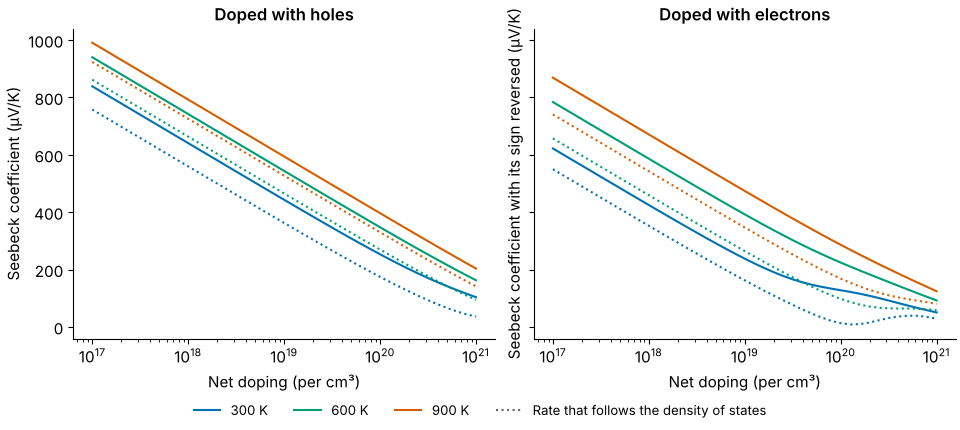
The Seebeck coefficient of Sr2HSN (S1) from its bands alone, for grains side by side. Solid lines give every carrier the same time between collisions, and dotted ones a rate of scattering in proportion to the density of states.

With holes, BoltzTraP2's sums give the following, with S in μV/K:

| T (K) | Net doping per cm³ | Fermi level into the band (eV) | S xx | S yy | S zz | Mean S | Mean S in the second model | σ/τ (S/(m s)) |
| --- | --- | --- | --- | --- | --- | --- | --- | --- |
| 300 | 10¹⁷ | −0.183 | +846 | +839 | +806 | +839 | +758 | 1.83×10¹⁵ |
| 300 | 3×10¹⁷ | −0.155 | +751 | +744 | +712 | +744 | +663 | 5.50×10¹⁵ |
| 300 | 10¹⁸ | −0.123 | +648 | +641 | +608 | +641 | +560 | 1.83×10¹⁶ |
| 300 | 3×10¹⁸ | −0.095 | +553 | +546 | +513 | +546 | +465 | 5.50×10¹⁶ |
| 300 | 10¹⁹ | −0.063 | +450 | +443 | +410 | +443 | +362 | 1.83×10¹⁷ |
| 300 | 3×10¹⁹ | −0.034 | +357 | +351 | +317 | +351 | +270 | 5.47×10¹⁷ |
| 300 | 10²⁰ | +0.002 | +258 | +255 | +219 | +253 | +174 | 1.80×10¹⁸ |
| 300 | 3×10²⁰ | +0.041 | +174 | +180 | +138 | +174 | +96 | 5.19×10¹⁸ |
| 300 | 10²¹ | +0.097 | +94 | +118 | +69 | +103 | +36 | 1.50×10¹⁹ |
| 600 | 10¹⁷ | −0.439 | +933 | +952 | +909 | +940 | +862 | 1.35×10¹⁵ |
| 600 | 3×10¹⁷ | −0.382 | +839 | +858 | +814 | +846 | +767 | 4.05×10¹⁵ |
| 600 | 10¹⁸ | −0.320 | +735 | +754 | +711 | +742 | +664 | 1.35×10¹⁶ |
| 600 | 3×10¹⁸ | −0.263 | +640 | +659 | +616 | +648 | +569 | 4.05×10¹⁶ |
| 600 | 10¹⁹ | −0.200 | +537 | +556 | +512 | +544 | +465 | 1.35×10¹⁷ |
| 600 | 3×10¹⁹ | −0.143 | +442 | +462 | +418 | +450 | +371 | 4.03×10¹⁷ |
| 600 | 10²⁰ | −0.079 | +339 | +360 | +317 | +347 | +270 | 1.33×10¹⁸ |
| 600 | 3×10²⁰ | −0.017 | +247 | +269 | +228 | +257 | +181 | 3.84×10¹⁸ |
| 600 | 10²¹ | +0.060 | +151 | +176 | +141 | +163 | +94 | 1.14×10¹⁹ |
| 900 | 10¹⁷ | −0.726 | +982 | +1001 | +976 | +991 | +924 | 9.50×10¹⁴ |
| 900 | 3×10¹⁷ | −0.641 | +887 | +906 | +882 | +896 | +829 | 2.85×10¹⁵ |
| 900 | 10¹⁸ | −0.547 | +784 | +802 | +778 | +793 | +726 | 9.50×10¹⁵ |
| 900 | 3×10¹⁸ | −0.462 | +689 | +708 | +684 | +698 | +631 | 2.85×10¹⁶ |
| 900 | 10¹⁹ | −0.368 | +585 | +604 | +580 | +594 | +527 | 9.49×10¹⁶ |
| 900 | 3×10¹⁹ | −0.283 | +491 | +509 | +486 | +500 | +433 | 2.84×10¹⁷ |
| 900 | 10²⁰ | −0.189 | +387 | +406 | +383 | +396 | +330 | 9.37×10¹⁷ |
| 900 | 3×10²⁰ | −0.100 | +294 | +313 | +291 | +303 | +238 | 2.74×10¹⁸ |
| 900 | 10²¹ | +0.003 | +194 | +212 | +197 | +203 | +141 | 8.37×10¹⁸ |

With four different tenths of the k-points left out of the fit, the mean S at 300 K and 10¹⁹ holes per cm³ is +443.0, +441.3, +442.4 and +442.4.

With electrons, BoltzTraP2's sums give the following, with S in μV/K:

| T (K) | Net doping per cm³ | Fermi level into the band (eV) | S xx | S yy | S zz | Mean S | Mean S in the second model | σ/τ (S/(m s)) |
| --- | --- | --- | --- | --- | --- | --- | --- | --- |
| 300 | 10¹⁷ | −0.120 | −614 | −617 | −669 | −622 | −550 | 6.21×10¹⁵ |
| 300 | 3×10¹⁷ | −0.091 | −520 | −522 | −575 | −528 | −455 | 1.86×10¹⁶ |
| 300 | 10¹⁸ | −0.059 | −417 | −419 | −473 | −425 | −352 | 6.20×10¹⁶ |
| 300 | 3×10¹⁸ | −0.029 | −324 | −327 | −383 | −333 | −260 | 1.85×10¹⁷ |
| 300 | 10¹⁹ | +0.008 | −227 | −232 | −294 | −238 | −162 | 6.10×10¹⁷ |
| 300 | 3×10¹⁹ | +0.049 | −153 | −160 | −236 | −168 | −80 | 1.75×10¹⁸ |
| 300 | 10²⁰ | +0.108 | −107 | −115 | −190 | −128 | −13 | 5.11×10¹⁸ |
| 300 | 3×10²⁰ | +0.172 | −77 | −85 | −123 | −94 | −29 | 1.35×10¹⁹ |
| 300 | 10²¹ | +0.289 | −38 | −51 | −59 | −50 | −29 | 4.10×10¹⁹ |
| 600 | 10¹⁷ | −0.315 | −754 | −770 | −859 | −784 | −657 | 5.10×10¹⁵ |
| 600 | 3×10¹⁷ | −0.258 | −659 | −676 | −765 | −690 | −563 | 1.53×10¹⁶ |
| 600 | 10¹⁸ | −0.195 | −556 | −572 | −662 | −586 | −459 | 5.09×10¹⁶ |
| 600 | 3×10¹⁸ | −0.138 | −462 | −479 | −567 | −493 | −365 | 1.52×10¹⁷ |
| 600 | 10¹⁹ | −0.074 | −362 | −378 | −465 | −392 | −264 | 5.04×10¹⁷ |
| 600 | 3×10¹⁹ | −0.012 | −276 | −292 | −375 | −306 | −177 | 1.48×10¹⁸ |
| 600 | 10²⁰ | +0.063 | −194 | −212 | −279 | −224 | −98 | 4.69×10¹⁸ |
| 600 | 3×10²⁰ | +0.147 | −133 | −152 | −192 | −160 | −65 | 1.31×10¹⁹ |
| 600 | 10²¹ | +0.279 | −71 | −92 | −106 | −92 | −58 | 4.04×10¹⁹ |
| 900 | 10¹⁷ | −0.546 | −834 | −858 | −919 | −869 | −741 | 4.52×10¹⁵ |
| 900 | 3×10¹⁷ | −0.460 | −740 | −764 | −825 | −775 | −646 | 1.36×10¹⁶ |
| 900 | 10¹⁸ | −0.367 | −636 | −660 | −721 | −671 | −543 | 4.52×10¹⁶ |
| 900 | 3×10¹⁸ | −0.282 | −542 | −566 | −627 | −577 | −449 | 1.36×10¹⁷ |
| 900 | 10¹⁹ | −0.187 | −439 | −463 | −523 | −474 | −346 | 4.51×10¹⁷ |
| 900 | 3×10¹⁹ | −0.099 | −348 | −372 | −429 | −382 | −256 | 1.34×10¹⁸ |
| 900 | 10²⁰ | +0.002 | −253 | −277 | −327 | −286 | −168 | 4.38×10¹⁸ |
| 900 | 3×10²⁰ | +0.108 | −176 | −200 | −235 | −206 | −112 | 1.26×10¹⁹ |
| 900 | 10²¹ | +0.262 | −100 | −123 | −140 | −124 | −80 | 3.94×10¹⁹ |

With four different tenths of the k-points left out of the fit, the mean S at 300 K and 10¹⁹ electrons per cm³ is −238.6, −237.8, −238.1 and −237.8.

### Limits

The error bar on a Seebeck coefficient from the bands alone is its largest change when a tenth of the k-points is left out of the fit. That covers the sampling alone, and not the functional or the model. Along [0 1 0] the holes' mass is over 3, so their motion that way would be by hopping, and band transport's values along it aren't to be believed. Two of the holes' bands meet within 0.1 eV of the edge. The series rounds such a crossing, which can move the mass by more than its error bar. Spin–orbit coupling is left out of S1, though heavy elements make up much of a band edge in the run that relaxed the cell, so that side's mass is uncertain. No power factor is given. It would need the static permittivity and the elastic constants of this cell from DFT. The bands are taken as rigid, and as they are at 0 K. Whether the crystal can be doped so far, or survives these temperatures, isn't decided here.
